# Local structure and the atoms' vibrations: Y2V4Cu3O16, polymorph S4

The nominal charges in Y2V4Cu3O16 are Y +3, V +5, Cu +2 and O -2.

The phonons here are calculated in the learned interatomic potential that was used for the structure search.

Total scattering and X-ray absorption fine structure see distances between atoms, blurred by vibration. Neighbours tend to move together, so the blur is less than their separate motions would give. For two atoms joined by the unit vector d, the mean square relative displacement is σ² = d·U₁·d + d·U₂·d − 2⟨(d·u₁)(d·u₂)⟩, where U is an atom's own mean square displacement and the last term is summed over all the phonons with their phases.

## Polymorph S4

The phonons are the learned potential's, from a supercell of 2825 atoms and a mesh of 12×10×6 wave vectors. Distances are those of its static structure, with no thermal expansion.

### Near contacts

Each row is a set of contacts that symmetry makes equal, in the first shell of its two elements. Two elements are listed if their shortest distance is within 1.25 times the larger of their nearest-neighbour distances. A shell ends at the widest gap in their distances that begins within 1.35 times the shortest. σ² is in Å². The last column is the share of the two atoms' separate motion at 300 K that their moving together removes.

| Pair | Length (Å) | In the primitive cell | σ² at 20 K | σ² at 100 K | σ² at 200 K | σ² at 300 K | σ² at 450 K | σ² at 600 K | Correlation |
| --- | --- | --- | --- | --- | --- | --- | --- | --- | --- |
| V–O | 1.659 | 1 | 0.0015 | 0.0015 | 0.0015 | 0.0016 | 0.0018 | 0.0020 | 84% |
| V–O | 1.676 | 1 | 0.0016 | 0.0016 | 0.0016 | 0.0017 | 0.0019 | 0.0022 | 83% |
| V–O | 1.690 | 1 | 0.0017 | 0.0017 | 0.0018 | 0.0019 | 0.0022 | 0.0025 | 87% |
| V–O | 1.708 | 1 | 0.0018 | 0.0018 | 0.0018 | 0.0019 | 0.0022 | 0.0026 | 80% |
| V–O | 1.721 | 1 | 0.0018 | 0.0018 | 0.0019 | 0.0020 | 0.0023 | 0.0026 | 80% |
| V–O | 1.724 | 1 | 0.0018 | 0.0018 | 0.0018 | 0.0020 | 0.0022 | 0.0026 | 78% |
| V–O | 1.727 | 1 | 0.0018 | 0.0018 | 0.0018 | 0.0019 | 0.0022 | 0.0026 | 80% |
| V–O | 1.730 | 1 | 0.0018 | 0.0018 | 0.0019 | 0.0020 | 0.0023 | 0.0027 | 79% |
| V–O | 1.730 | 1 | 0.0019 | 0.0019 | 0.0020 | 0.0021 | 0.0025 | 0.0030 | 78% |
| V–O | 1.733 | 1 | 0.0018 | 0.0018 | 0.0019 | 0.0020 | 0.0023 | 0.0026 | 77% |
| V–O | 1.736 | 1 | 0.0019 | 0.0019 | 0.0019 | 0.0021 | 0.0024 | 0.0028 | 79% |
| V–O | 1.741 | 1 | 0.0018 | 0.0018 | 0.0019 | 0.0020 | 0.0023 | 0.0026 | 81% |
| V–O | 1.746 | 1 | 0.0019 | 0.0020 | 0.0020 | 0.0022 | 0.0026 | 0.0031 | 77% |
| V–O | 1.748 | 1 | 0.0019 | 0.0019 | 0.0020 | 0.0021 | 0.0025 | 0.0029 | 81% |
| V–O | 1.751 | 1 | 0.0019 | 0.0019 | 0.0019 | 0.0020 | 0.0023 | 0.0027 | 79% |
| V–O | 1.761 | 1 | 0.0019 | 0.0019 | 0.0020 | 0.0021 | 0.0024 | 0.0029 | 80% |
| Cu–O | 1.870 | 1 | 0.0023 | 0.0023 | 0.0026 | 0.0030 | 0.0038 | 0.0047 | 68% |
| Cu–O | 1.890 | 1 | 0.0025 | 0.0026 | 0.0028 | 0.0032 | 0.0041 | 0.0050 | 67% |
| Cu–O | 1.909 | 1 | 0.0026 | 0.0026 | 0.0029 | 0.0034 | 0.0044 | 0.0054 | 66% |
| Cu–O | 1.915 | 1 | 0.0028 | 0.0028 | 0.0031 | 0.0036 | 0.0046 | 0.0058 | 67% |
| Cu–O | 1.918 | 1 | 0.0027 | 0.0028 | 0.0031 | 0.0037 | 0.0048 | 0.0061 | 67% |
| Cu–O | 1.924 | 1 | 0.0027 | 0.0028 | 0.0031 | 0.0037 | 0.0048 | 0.0060 | 65% |
| Cu–O | 1.949 | 1 | 0.0029 | 0.0030 | 0.0034 | 0.0041 | 0.0055 | 0.0069 | 61% |
| Cu–O | 1.974 | 1 | 0.0030 | 0.0031 | 0.0037 | 0.0046 | 0.0061 | 0.0078 | 54% |
| Cu–O | 1.998 | 1 | 0.0035 | 0.0039 | 0.0049 | 0.0063 | 0.0087 | 0.0112 | 52% |
| Cu–O | 2.051 | 1 | 0.0044 | 0.0048 | 0.0064 | 0.0085 | 0.0120 | 0.0156 | 41% |
| Cu–O | 2.063 | 1 | 0.0039 | 0.0045 | 0.0062 | 0.0084 | 0.0118 | 0.0153 | 40% |
| Cu–O | 2.078 | 1 | 0.0050 | 0.0065 | 0.0098 | 0.0136 | 0.0195 | 0.0257 | 23% |
| Cu–O | 2.082 | 1 | 0.0047 | 0.0057 | 0.0083 | 0.0113 | 0.0161 | 0.0211 | 25% |
| Y–O | 2.296 | 1 | 0.0030 | 0.0031 | 0.0038 | 0.0048 | 0.0065 | 0.0083 | 50% |
| Y–O | 2.312 | 1 | 0.0031 | 0.0033 | 0.0040 | 0.0051 | 0.0069 | 0.0089 | 46% |
| Y–O | 2.314 | 1 | 0.0033 | 0.0035 | 0.0043 | 0.0055 | 0.0074 | 0.0096 | 49% |
| Y–O | 2.315 | 1 | 0.0032 | 0.0034 | 0.0041 | 0.0052 | 0.0071 | 0.0092 | 46% |
| Y–O | 2.325 | 1 | 0.0031 | 0.0033 | 0.0042 | 0.0054 | 0.0074 | 0.0095 | 47% |
| Y–O | 2.332 | 1 | 0.0034 | 0.0036 | 0.0046 | 0.0058 | 0.0080 | 0.0103 | 42% |
| Y–O | 2.339 | 1 | 0.0036 | 0.0038 | 0.0047 | 0.0060 | 0.0083 | 0.0107 | 44% |
| Y–O | 2.344 | 1 | 0.0035 | 0.0037 | 0.0046 | 0.0059 | 0.0082 | 0.0105 | 44% |
| Y–O | 2.346 | 1 | 0.0033 | 0.0036 | 0.0045 | 0.0059 | 0.0081 | 0.0104 | 39% |
| Y–O | 2.357 | 1 | 0.0035 | 0.0038 | 0.0048 | 0.0062 | 0.0086 | 0.0111 | 41% |
| Y–O | 2.366 | 1 | 0.0036 | 0.0039 | 0.0050 | 0.0065 | 0.0089 | 0.0116 | 37% |
| Y–O | 2.368 | 1 | 0.0040 | 0.0044 | 0.0058 | 0.0077 | 0.0107 | 0.0140 | 43% |
| Y–O | 2.379 | 1 | 0.0038 | 0.0041 | 0.0053 | 0.0070 | 0.0097 | 0.0126 | 42% |
| Y–O | 2.392 | 1 | 0.0039 | 0.0043 | 0.0056 | 0.0074 | 0.0103 | 0.0134 | 38% |
| Y–O | 2.422 | 1 | 0.0037 | 0.0042 | 0.0056 | 0.0075 | 0.0105 | 0.0136 | 29% |
| Y–O | 2.426 | 1 | 0.0039 | 0.0044 | 0.0059 | 0.0079 | 0.0110 | 0.0143 | 30% |

Where a shell is narrow, a measurement sees its thermal σ² and the static variance of its lengths added together. By kind, and split at any gap of over 0.2 Å, these are:

| Pair | Contacts in the primitive cell | Mean length (Å) | Static variance (Å²) | Thermal σ² at 20 K (Å²) | At 300 K | Range of lengths (Å) | Range of σ² at 300 K |
| --- | --- | --- | --- | --- | --- | --- | --- |
| V–O | 16 | 1.724 | 0.0007 | 0.0018 | 0.0020 | 1.659 to 1.761 | 0.0016 to 0.0022 |
| Cu–O | 13 | 1.971 | 0.0053 | 0.0033 | 0.0060 | 1.870 to 2.082 | 0.0030 to 0.0136 |
| Y–O | 16 | 2.352 | 0.0014 | 0.0035 | 0.0062 | 2.296 to 2.426 | 0.0048 to 0.0079 |

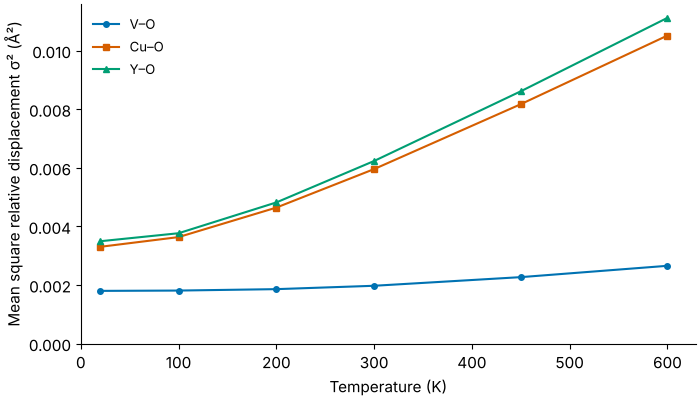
The mean σ² of each kind of near contact in S4. A stiff bond has a small value that rises slowly.

### Pair distribution

Every pair within 13.5 Å adds a Gaussian of variance σ² at its distance. With ρᵢⱼ(r) the pairs of two elements per Å and per atom, each counted from both of its atoms, ρ the atoms per Å³ and w an element's weight, G(r) = Σ wᵢ·wⱼ·ρᵢⱼ(r)/(⟨w⟩²·r) − 4πr·ρ. Here ρ = 1/11.652. For X-rays w is taken as the atomic number, and for neutrons it is the natural element's scattering length in pymatgen's table. That length is negative for V, whose pairs with the other elements give negative peaks. At 300 K, in 1/Å²:

| r (Å) | X-rays | neutrons |
| --- | --- | --- |
| 1.20 | −1.29 | −1.29 |
| 1.30 | −1.40 | −1.40 |
| 1.40 | −1.51 | −1.51 |
| 1.50 | −1.62 | −1.62 |
| 1.60 | −1.42 | −1.76 |
| 1.70 | 2.08 | −2.23 |
| 1.80 | 0.00 | −1.31 |
| 1.90 | 0.14 | 1.64 |
| 2.00 | −0.62 | 0.45 |
| 2.10 | −1.53 | −1.03 |
| 2.20 | −1.37 | −1.00 |
| 2.30 | 0.57 | 1.42 |
| 2.40 | 0.11 | 0.87 |
| 2.50 | −1.80 | −1.27 |
| 2.60 | −2.11 | −0.43 |
| 2.70 | −1.22 | 3.13 |
| 2.80 | −0.37 | 4.95 |
| 2.90 | −0.20 | 3.01 |
| 3.00 | −0.28 | 0.24 |
| 3.10 | −0.67 | −1.17 |
| 3.20 | −0.10 | −1.41 |
| 3.30 | 0.05 | −1.55 |
| 3.40 | −0.26 | −1.52 |
| 3.50 | 1.24 | −1.15 |
| 3.60 | 3.83 | −0.68 |
| 3.70 | 6.40 | 0.03 |
| 3.80 | 4.43 | −0.04 |
| 3.90 | 1.00 | −0.83 |
| 4.00 | −0.91 | −1.62 |
| 4.10 | −1.81 | −1.68 |
| 4.20 | −1.71 | −0.84 |
| 4.30 | −1.04 | 0.06 |
| 4.40 | −0.52 | 0.67 |
| 4.50 | −0.64 | 0.96 |
| 4.60 | −0.72 | 1.14 |
| 4.70 | −0.70 | 0.94 |
| 4.80 | −0.90 | 0.67 |
| 4.90 | −0.61 | 1.13 |
| 5.00 | 0.46 | 2.10 |
| 5.10 | 1.22 | 2.20 |
| 5.20 | −0.12 | 0.94 |
| 5.30 | −1.57 | −0.23 |
| 5.40 | −1.47 | −0.68 |
| 5.50 | −1.23 | −1.13 |
| 5.60 | −1.39 | −1.46 |
| 5.70 | −0.94 | −1.63 |
| 5.80 | −0.73 | −1.64 |
| 5.90 | −1.00 | −1.36 |
| 6.00 | −1.13 | −1.11 |
| 6.10 | −0.16 | −0.61 |
| 6.20 | 1.53 | 0.22 |
| 6.30 | 2.69 | 0.62 |
| 6.40 | 3.14 | 1.06 |
| 6.50 | 4.05 | 2.20 |
| 6.60 | 3.07 | 2.07 |
| 6.70 | 0.22 | 0.46 |
| 6.80 | −1.01 | −0.39 |
| 6.90 | −1.06 | −0.29 |
| 7.00 | −1.14 | 0.02 |
| 7.10 | −1.35 | 0.18 |
| 7.20 | −0.93 | 0.17 |
| 7.30 | 0.35 | 0.24 |
| 7.40 | 1.31 | 0.15 |
| 7.50 | 1.00 | −0.23 |
| 7.60 | −0.34 | −0.39 |
| 7.70 | −1.35 | −0.06 |
| 7.80 | −1.26 | 0.52 |
| 7.90 | −0.69 | 0.41 |
| 8.00 | 0.04 | −0.34 |

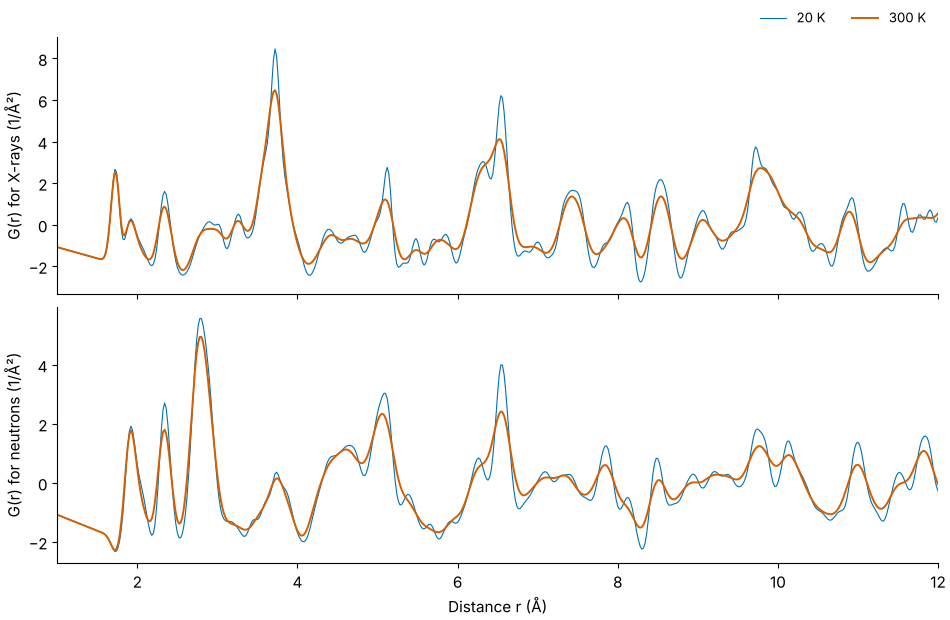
The reduced pair distribution function of S4 at 20 and 300 K, weighted for X-rays and for neutrons. The peaks' widths come from harmonic vibration alone, with no instrument's blur.

### Kinetic energies and isotopes

An atom's kinetic energy K is half of its share of every mode's energy, and its mean force constant is its mass times its mean square angular frequency. K exceeds the classical 3kT/2 by an amount that, when hot, goes as the force constant over the mass, so among one element's sites the stiffest draws the heavy isotopes most. Modes too soft to count elsewhere are given their classical energy here. For a nominal isotope one unit heavier than the element's mean mass m, whether or not it has one, ln β = (K/kT − 3/2)/(m + 1), to first order in the mass. For the first site below at 300 K that is (54.339/25.852 − 1.5)/(16.00 + 1) = 35.41×10⁻³. Between two phases at equilibrium the difference of their 1000 ln β is the vibrational part of the fractionation, per thousand. In the heaviest elements the nucleus's size matters more.

| Element | Atoms | Nearest neighbour (Å) | K at 20 K (meV) | K at 300 K | K at 600 K | Force constant (N/m) | 1000 ln β at 300 K | At 600 K |
| --- | --- | --- | --- | --- | --- | --- | --- | --- |
| O | 1 | 1.751 | 40.705 | 54.339 | 86.186 | 228 | 35.41 | 9.82 |
| O | 1 | 1.761 | 44.675 | 56.689 | 87.470 | 262 | 40.76 | 11.28 |
| O | 1 | 1.730 | 40.136 | 53.962 | 85.980 | 223 | 34.55 | 9.58 |
| O | 1 | 1.721 | 40.238 | 54.196 | 86.152 | 228 | 35.09 | 9.78 |
| O | 1 | 1.676 | 41.327 | 55.956 | 87.343 | 262 | 39.09 | 11.14 |
| O | 1 | 1.748 | 42.519 | 55.280 | 86.673 | 241 | 37.55 | 10.37 |
| O | 1 | 1.708 | 41.873 | 55.371 | 86.859 | 247 | 37.76 | 10.58 |
| O | 1 | 1.659 | 41.362 | 56.734 | 88.011 | 283 | 40.86 | 11.89 |
| O | 1 | 1.736 | 40.719 | 54.228 | 86.107 | 226 | 35.16 | 9.73 |
| O | 1 | 1.733 | 40.791 | 54.429 | 86.261 | 231 | 35.62 | 9.90 |
| O | 1 | 1.730 | 41.732 | 55.404 | 86.832 | 246 | 37.83 | 10.55 |
| O | 1 | 1.746 | 39.092 | 53.472 | 85.667 | 214 | 33.44 | 9.23 |
| O | 1 | 1.727 | 41.916 | 55.203 | 86.712 | 243 | 37.38 | 10.42 |
| O | 1 | 1.724 | 41.775 | 55.131 | 86.683 | 242 | 37.21 | 10.38 |
| O | 1 | 1.690 | 38.519 | 53.773 | 86.000 | 225 | 34.12 | 9.61 |
| O | 1 | 1.741 | 44.658 | 56.943 | 87.671 | 268 | 41.33 | 11.51 |
| V | 1 | 1.690 | 37.027 | 53.539 | 85.863 | 704 | 10.99 | 3.09 |
| V | 1 | 1.659 | 38.120 | 54.018 | 86.173 | 733 | 11.35 | 3.21 |
| V | 1 | 1.676 | 38.091 | 54.163 | 86.275 | 742 | 11.46 | 3.25 |
| V | 1 | 1.708 | 37.790 | 53.905 | 86.102 | 726 | 11.27 | 3.18 |
| Cu | 1 | 1.870 | 17.483 | 42.394 | 79.445 | 194 | 2.17 | 0.57 |
| Cu | 1 | 1.909 | 19.738 | 43.175 | 79.854 | 235 | 2.64 | 0.69 |
| Cu | 1 | 1.949 | 15.861 | 41.463 | 78.938 | 141 | 1.61 | 0.41 |
| Y | 1 | 2.296 | 17.017 | 41.652 | 79.031 | 210 | 1.24 | 0.32 |
| Y | 1 | 2.315 | 16.617 | 41.511 | 78.957 | 199 | 1.18 | 0.30 |

## Limits

As a test, six supercells were drawn from the harmonic phonons' own distribution of displacements, with zero-point motion. This is the rms force that the harmonic constants miss in them, as a share of the whole, at the first of 100, 300 and 600 K where it passes 40%. The test's supercell is smaller than the phonons', and has harmonic constants of its own. A large share need not shift an element's mean frequency much.

| T (K) | All atoms of S4 | O | V | Cu | Y |
| --- | --- | --- | --- | --- | --- |
| 600 | 29% | 29% | 24% | 43% | 30% |

The motion is harmonic, so the peaks are symmetric. These values have no error bar of their own. The potential has no spins, so magnetic order, its heat capacity and its coupling to the lattice are left out. For Cu in S4 43% of the rms force isn't harmonic at 600 K, so that element's motion is rough from there. No separate long-range electric term is added to the phonons, so the splitting of longitudinal from transverse optical modes is missing at Γ and rough near it.
